# Bound pairs of defects: EuAs3W3O18, polymorph S1

The nominal charges in EuAs3W3O18 are Eu +3, As +5, W +6 and O -2.

Defects of opposite charge attract, and two antisites that undo each other can sit side by side. So the cheapest neutral exchanges or pairs of vacancies were put in one cell and relaxed, the first on its chosen site and the second on the nearest site of its kind. A vacancy near its own interstitial wasn't tried. Such a pair may heal, but where it doesn't it can be much cheaper than the two apart. Such a cell is neutral, but its dipole still meets its images. That is taken away as for two point charges, of the size that the two have when apart, in the static permittivity, and half of it joins the error bar, taken at their nominal charges if those are larger.

The supercell of 100 atoms, the settings of VASP's r²SCAN+rVV10+U, the formation energy and the crystal's chemical potentials are those of the native point defects. There the perfect cell's energy was −1555.8197 eV, and the band edges gave E_v = 0.546 eV and a gap of 3.26 eV.

## The As-on-W antisite with the W-on-As antisite

The two sites are 3.00 Å apart in the perfect crystal. VASP printed this energy after each step of the relaxation, in eV, and then these last iterations.

```
   1 F= -.15514676E+04 E0= -.15514676E+04  d E =-.211711E-24  mag=    24.0000
   1 F= -.15531609E+04 E0= -.15531609E+04  d E =-.155316E+04  mag=    24.0000
   2 F= -.15533304E+04 E0= -.15533304E+04  d E =-.155333E+04  mag=    24.0000
   3 F= -.15534697E+04 E0= -.15534697E+04  d E =-.155347E+04  mag=    24.0000
   4 F= -.15535285E+04 E0= -.15535285E+04  d E =-.155353E+04  mag=    24.0000
   5 F= -.15535350E+04 E0= -.15535350E+04  d E =-.155353E+04  mag=    24.0000
   6 F= -.15537685E+04 E0= -.15537685E+04  d E =-.155377E+04  mag=    24.0000
   7 F= -.15534224E+04 E0= -.15534224E+04  d E =-.155342E+04  mag=    24.0000
   8 F= -.15541339E+04 E0= -.15541339E+04  d E =-.155413E+04  mag=    24.0000
   9 F= -.15539460E+04 E0= -.15539460E+04  d E =-.155395E+04  mag=    24.0000
  10 F= -.15542128E+04 E0= -.15542128E+04  d E =-.155421E+04  mag=    24.0000
  11 F= -.15539264E+04 E0= -.15539264E+04  d E =-.155393E+04  mag=    24.0000
  12 F= -.15542053E+04 E0= -.15542053E+04  d E =-.155421E+04  mag=    24.0000
  13 F= -.15541756E+04 E0= -.15541756E+04  d E =-.155418E+04  mag=    24.0000
  14 F= -.15542519E+04 E0= -.15542519E+04  d E =-.155425E+04  mag=    24.0000
  15 F= -.15542405E+04 E0= -.15542405E+04  d E =-.155424E+04  mag=    24.0000
  16 F= -.15542454E+04 E0= -.15542454E+04  d E =-.155425E+04  mag=    24.0000
  17 F= -.15542522E+04 E0= -.15542522E+04  d E =-.155425E+04  mag=    24.0000
  18 F= -.15542262E+04 E0= -.15542262E+04  d E =-.155423E+04  mag=    24.0000
  19 F= -.15542770E+04 E0= -.15542770E+04  d E =-.155428E+04  mag=    24.0000
  20 F= -.15542560E+04 E0= -.15542560E+04  d E =-.155426E+04  mag=    24.0000
  21 F= -.15542787E+04 E0= -.15542787E+04  d E =-.155428E+04  mag=    24.0000
  22 F= -.15542445E+04 E0= -.15542445E+04  d E =-.155424E+04  mag=    24.0000
  23 F= -.15542680E+04 E0= -.15542680E+04  d E =-.155427E+04  mag=    24.0000
  24 F= -.15542717E+04 E0= -.15542717E+04  d E =-.155427E+04  mag=    24.0000
  25 F= -.15541963E+04 E0= -.15541963E+04  d E =-.155420E+04  mag=    24.0000
  26 F= -.15542474E+04 E0= -.15542474E+04  d E =-.155425E+04  mag=    24.0000
   1 F= -.15542791E+04 E0= -.15542791E+04  d E =-.341330E-11  mag=    24.0000

       N       E                     dE             d eps       ncg     rms          rms(c)
DAV:   1    -0.155427902221E+04   -0.15543E+04   -0.16308E-03   848   0.423E-01    0.109E-01
DAV:   2    -0.155427908576E+04   -0.63556E-04   -0.63077E-04   824   0.174E-01    0.615E-02
DAV:   3    -0.155427912788E+04   -0.42116E-04   -0.41665E-04   800   0.226E-01
   1 F= -.15542791E+04 E0= -.15542791E+04  d E =-.341330E-11  mag=    24.0000

  free  energy   TOTEN  =     -1554.27912788 eV
  energy  without entropy=    -1554.27912788  energy(sigma->0) =    -1554.27912788
```

With the other k-point the same atoms gave this.

```
   1 F= -.15544767E+04 E0= -.15544767E+04  d E =-.182555E-44  mag=    24.0000
```

Among the native defects, the two relaxed states gave these values.

| State | E_defect − E_perfect (eV) | Far atoms' constant (V) | E_corr (eV) | E_f against the pure elements, at E_F = 0 (eV) |
|---|---|---|---|---|
| As-on-W antisite at −1 | 44.385 | −0.009 | 0.110 | 7.16 |
| W-on-As antisite at +1 | −42.482 | 0.010 | 0.108 | −5.04 |

The pair's cell lies −1554.2791 − (−1555.8197) = 1.541 eV from the perfect one, and its largest force ended at 0.209 eV/Å. The relaxation and the second sampling of k took 283 min of wall time on 16 CPU cores. Far apart the two are cheapest at charges −1 and +1, where they cost (44.385) + (0.110) + (−42.482) + (0.108) = 2.120 eV, counting each one's difference and its correction. Two such point charges attract by 0.427 eV among their images and by 0.395 eV alone, so +0.032 eV is added to the pair's cell. Their binding energy is 2.120 − (1.572) = 0.55 ± 0.14 eV, where a positive value means that they attract. The error bar covers the k-points, the corrections and the three relaxations, and leaves out strain between images and the functional. An exchange adds and removes nothing, so the pair costs 1.57 eV under any conditions.

## The As-on-Eu antisite with the Eu-on-As antisite

The two sites are 3.67 Å apart in the perfect crystal. VASP printed this energy after each step of the relaxation, in eV, and then these last iterations.

```
   1 F= -.15280063E+04 E0= -.15280063E+04  d E =-.666699E-48  mag=    12.0000
   1 F= -.15358197E+04 E0= -.15358197E+04  d E =-.153582E+04  mag=    12.0000
   2 F= -.15383126E+04 E0= -.15383126E+04  d E =-.153831E+04  mag=    12.0000
   3 F= -.15399742E+04 E0= -.15399740E+04  d E =-.153997E+04  mag=    12.0000
   4 F= -.15412143E+04 E0= -.15412143E+04  d E =-.154121E+04  mag=    12.0000
   5 F= -.15418701E+04 E0= -.15418701E+04  d E =-.154187E+04  mag=    12.0000
   6 F= -.15421439E+04 E0= -.15421439E+04  d E =-.154214E+04  mag=    12.0000
   7 F= -.15427482E+04 E0= -.15427482E+04  d E =-.154275E+04  mag=    12.0000
   8 F= -.15429481E+04 E0= -.15429481E+04  d E =-.154295E+04  mag=    12.0000
   9 F= -.15421974E+04 E0= -.15421974E+04  d E =-.154220E+04  mag=    12.0000
  10 F= -.15432289E+04 E0= -.15432289E+04  d E =-.154323E+04  mag=    12.0000
  11 F= -.15427723E+04 E0= -.15427692E+04  d E =-.154277E+04  mag=    11.7234
  12 F= -.15433374E+04 E0= -.15433374E+04  d E =-.154334E+04  mag=    11.9996
  13 F= -.15432250E+04 E0= -.15432242E+04  d E =-.154323E+04  mag=    11.9518
  14 F= -.15434039E+04 E0= -.15434036E+04  d E =-.154340E+04  mag=    11.9824
  15 F= -.15434076E+04 E0= -.15434062E+04  d E =-.154341E+04  mag=    11.9118
  16 F= -.15432024E+04 E0= -.15431987E+04  d E =-.154320E+04  mag=    11.6420
  17 F= -.15434571E+04 E0= -.15434522E+04  d E =-.154346E+04  mag=    11.3939
  18 F= -.15437299E+04 E0= -.15437299E+04  d E =-.154373E+04  mag=    10.0000
  19 F= -.15439160E+04 E0= -.15439160E+04  d E =-.154392E+04  mag=    10.0000
  20 F= -.15432751E+04 E0= -.15432751E+04  d E =-.154328E+04  mag=    10.0000
  21 F= -.15445798E+04 E0= -.15445798E+04  d E =-.154458E+04  mag=    10.0000
  22 F= -.15447119E+04 E0= -.15447119E+04  d E =-.154471E+04  mag=    10.0000
  23 F= -.15441765E+04 E0= -.15441765E+04  d E =-.154418E+04  mag=    10.0000
  24 F= -.15450113E+04 E0= -.15450113E+04  d E =-.154501E+04  mag=    10.0000
  25 F= -.15447550E+04 E0= -.15447550E+04  d E =-.154476E+04  mag=    10.0000
  26 F= -.15453361E+04 E0= -.15453361E+04  d E =-.154534E+04  mag=    10.0000
  27 F= -.15450498E+04 E0= -.15450498E+04  d E =-.154505E+04  mag=    10.0000
  28 F= -.15454443E+04 E0= -.15454443E+04  d E =-.154544E+04  mag=    10.0000
  29 F= -.15453792E+04 E0= -.15453792E+04  d E =-.154538E+04  mag=    10.0000
  30 F= -.15455244E+04 E0= -.15455244E+04  d E =-.154552E+04  mag=    10.0000
  31 F= -.15454283E+04 E0= -.15454283E+04  d E =-.154543E+04  mag=    10.0000
  32 F= -.15456225E+04 E0= -.15456225E+04  d E =-.154562E+04  mag=    10.0000
  33 F= -.15456314E+04 E0= -.15456314E+04  d E =-.154563E+04  mag=    10.0000
  34 F= -.15456084E+04 E0= -.15456084E+04  d E =-.154561E+04  mag=    10.0000
  35 F= -.15456698E+04 E0= -.15456698E+04  d E =-.154567E+04  mag=    10.0000
  36 F= -.15456528E+04 E0= -.15456528E+04  d E =-.154565E+04  mag=    10.0000
  37 F= -.15456430E+04 E0= -.15456430E+04  d E =-.154564E+04  mag=    10.0000
  38 F= -.15456357E+04 E0= -.15456357E+04  d E =-.154564E+04  mag=    10.0000
  39 F= -.15456079E+04 E0= -.15456079E+04  d E =-.154561E+04  mag=    10.0000
  40 F= -.15456710E+04 E0= -.15456710E+04  d E =-.154567E+04  mag=    10.0000
  41 F= -.15456293E+04 E0= -.15456293E+04  d E =-.154563E+04  mag=    10.0000
  42 F= -.15456892E+04 E0= -.15456892E+04  d E =-.154569E+04  mag=    10.0000
  43 F= -.15456075E+04 E0= -.15456075E+04  d E =-.154561E+04  mag=    10.0000
  44 F= -.15456952E+04 E0= -.15456952E+04  d E =-.154570E+04  mag=    10.0000
  45 F= -.15456462E+04 E0= -.15456462E+04  d E =-.154565E+04  mag=    10.0000
  46 F= -.15456990E+04 E0= -.15456990E+04  d E =-.154570E+04  mag=    10.0000
  47 F= -.15456800E+04 E0= -.15456800E+04  d E =-.154568E+04  mag=    10.0000
  48 F= -.15450578E+04 E0= -.15450578E+04  d E =-.154506E+04  mag=    10.0000
  49 F= -.15456537E+04 E0= -.15456537E+04  d E =-.154565E+04  mag=    10.0000
  50 F= -.15456403E+04 E0= -.15456403E+04  d E =-.154564E+04  mag=    10.0000
  51 F= -.15456609E+04 E0= -.15456609E+04  d E =-.154566E+04  mag=    10.0000
   1 F= -.15456692E+04 E0= -.15456692E+04  d E =-.134897E-20  mag=    10.0000
   1 F= -.15457041E+04 E0= -.15457041E+04  d E =-.250136E-13  mag=    10.0000
   1 F= -.15518931E+04 E0= -.15518931E+04  d E =-.267512E-13  mag=    24.0000
   1 F= -.15518698E+04 E0= -.15518698E+04  d E =-.155187E+04  mag=    24.0000
   2 F= -.15518941E+04 E0= -.15518941E+04  d E =-.155189E+04  mag=    24.0000
   3 F= -.15518580E+04 E0= -.15518580E+04  d E =-.155186E+04  mag=    24.0000
   4 F= -.15518978E+04 E0= -.15518978E+04  d E =-.155190E+04  mag=    24.0000
   5 F= -.15518855E+04 E0= -.15518855E+04  d E =-.155189E+04  mag=    24.0000
   6 F= -.15518294E+04 E0= -.15518294E+04  d E =-.155183E+04  mag=    24.0000
   7 F= -.15518577E+04 E0= -.15518577E+04  d E =-.155186E+04  mag=    24.0000
   8 F= -.15518925E+04 E0= -.15518925E+04  d E =-.155189E+04  mag=    24.0000
   9 F= -.15518553E+04 E0= -.15518553E+04  d E =-.155186E+04  mag=    24.0000
  10 F= -.15518818E+04 E0= -.15518818E+04  d E =-.155188E+04  mag=    24.0000
  11 F= -.15518487E+04 E0= -.15518487E+04  d E =-.155185E+04  mag=    24.0000
  12 F= -.15518867E+04 E0= -.15518867E+04  d E =-.155189E+04  mag=    24.0000
   1 F= -.15518971E+04 E0= -.15518971E+04  d E =-.352354E-16  mag=    24.0000

       N       E                     dE             d eps       ncg     rms          rms(c)
DAV:   1    -0.155189692003E+04   -0.15519E+04   -0.23995E-03   896   0.348E-01    0.140E-01
DAV:   2    -0.155189700197E+04   -0.81932E-04   -0.82875E-04   776   0.318E-01    0.115E-01
DAV:   3    -0.155189705817E+04   -0.56206E-04   -0.57083E-04   752   0.205E-01
   1 F= -.15518971E+04 E0= -.15518971E+04  d E =-.352354E-16  mag=    24.0000

  free  energy   TOTEN  =     -1551.89705817 eV
  energy  without entropy=    -1551.89705817  energy(sigma->0) =    -1551.89705817
```

With the other k-point the same atoms gave this.

```
   1 F= -.15430026E+04 E0= -.15429993E+04  d E =-.664839E-02  mag=    24.0000
```

Among the native defects, the two relaxed states gave these values.

| State | E_defect − E_perfect (eV) | Far atoms' constant (V) | E_corr (eV) | E_f against the pure elements, at E_F = 0 (eV) |
|---|---|---|---|---|
| As-on-Eu antisite at 0 | 31.634 | 0.000 | 0.000 | 7.87 |
| Eu-on-As antisite at 0 | −25.435 | 0.000 | 0.000 | −1.67 |

The pair's cell lies −1551.8971 − (−1555.8197) = 3.923 eV from the perfect one, and its largest force ended at 0.260 eV/Å. The last 14 of those steps, a run of their own, and the second sampling of k took 236 min of wall time on 16 CPU cores. Far apart the two are cheapest at charges 0 and 0, where they cost (31.634) + (0.000) + (−25.435) + (0.000) = 6.199 eV, counting each one's difference and its correction. Their binding energy is 6.199 − (3.923) = 2.28 ± 9.13 eV, where a positive value means that they attract. The error bar covers the k-points, the corrections and the three relaxations, and leaves out strain between images and the functional. An exchange adds and removes nothing, so the pair costs 3.92 eV under any conditions.

At the undoped crystal's Fermi level at 600 K a lone defect can take another charge. In their lowest charges there, the two cost 6.20 eV when O-rich and 5.68 eV when O-poor, so against those the neutral pair is bound by 2.28 and 1.76 eV. A charged pair wasn't tried, and could bind more.

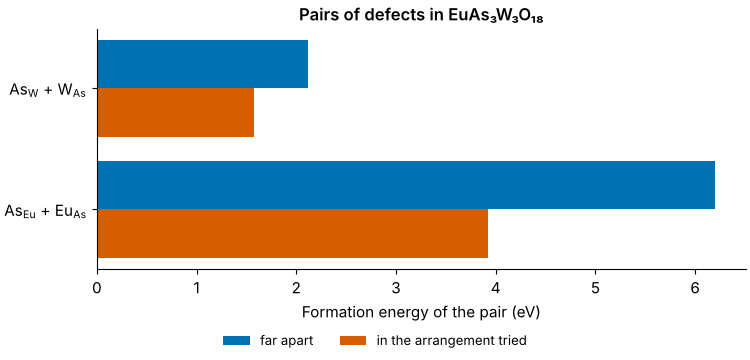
Each neutral pair's formation energy with its two defects far apart, and with the second on the nearest site of its kind to the first one's chosen site, which needn't be the closest pair in the crystal. The difference is their binding energy. A subscript is the site.

One arrangement of each pair was tried: the first defect on its chosen site, and the second on the nearest to that, which needn't be its own best. Another may bind more strongly.
